# The orderings of KRbAgSn3F9 on framework F3

The nominal charges in KRbAgSn3F9 are K +1, Rb +1, Ag +1, Sn +2 and F -1. This lists ways in which its elements can be arranged on one framework, each relaxed, atoms and cell together. These energies come from a learned interatomic potential, not from DFT, and are for static structures at zero pressure.

Framework F3 was taken from state S357. In its cell of 30 atoms, K, Rb and Ag share sites, which gives 90 arrangements. With the shared sites taken as alike it has space group P-1, and 2 symmetry operations map the cell on itself. Symmetry leaves 48 distinct ones, and all were relaxed. In 32 the atoms left the framework as they relaxed.

The mean cell, in Å and degrees: a 7.381, b 7.585, c 10.805, α 70.4, β 84.0, γ 78.3
Its other atoms, in fractional coordinates:
Sn 0.488 0.981 0.819
Sn 0.860 0.339 0.845
Sn 0.836 0.205 0.411
Sn 0.198 0.776 0.564
Sn 0.111 0.692 0.161
Sn 0.483 0.035 0.181
F 0.695 0.036 0.549
F 0.664 0.553 0.868
F 0.392 0.556 0.623
F 0.007 0.550 0.748
F 0.965 0.309 0.015
F 0.383 0.910 0.437
F 0.310 0.480 0.144
F 0.941 0.280 0.545
F 0.966 0.485 0.264
F 0.636 0.164 0.256
F 0.143 0.664 0.433
F 0.629 0.404 0.405
F 0.337 0.849 0.743
F 0.572 0.184 0.998
F 0.258 0.177 0.808
F 0.400 0.837 0.002
F 0.703 0.837 0.181
F 0.013 0.699 0.994
The shared sites:
1 0.934 0.941 0.773
2 0.307 0.477 0.892
3 0.304 0.305 0.501
4 0.723 0.674 0.502
5 0.665 0.539 0.117
6 0.077 0.059 0.218

Each line gives the elements on the shared sites in that order, the space group before relaxing if it isn't P1, the number of arrangements that symmetry makes the same as this one, the relaxed volume in Å³/atom, and the energy in meV per atom above the lowest state of KRbAgSn3F9 that the search found. 

Rb Ag Rb K Ag K, ×2, 18.40, +80.2, left the framework
Rb K K Ag Rb Ag, ×2, 18.21, +59.5, left the framework
Rb Rb K K Ag Ag, ×2, 18.53, +58.4
Ag K K Ag Rb Rb, ×2, 18.11, +55.3, left the framework
Rb Ag Ag Rb K K, ×2, 18.58, +76.9, left the framework
Ag K Rb Rb K Ag, P-1, ×1, 18.09, +10.8
Rb K Ag Ag K Rb, P-1, ×1, 18.75, +75.8, left the framework
Rb K K Rb Ag Ag, ×2, 18.89, +61.3
Rb Ag Rb Ag K K, ×2, 18.93, +72.2, left the framework
Ag K Rb K Rb Ag, ×2, 18.18, +14.0
Rb Ag Ag K Rb K, ×2, 18.87, +76.9, left the framework
Rb K Ag Ag Rb K, ×2, 18.52, +62.9, left the framework
Ag Rb K Ag Rb K, ×2, 18.10, +53.3, left the framework
Rb Ag Ag K K Rb, ×2, 18.53, +75.9, left the framework
Rb Rb Ag K Ag K, ×2, 17.82, +68.1, left the framework
K K Rb Rb Ag Ag, ×2, 18.62, +59.4
K Rb Rb K Ag Ag, ×2, 18.62, +62.6
K K Ag Rb Rb Ag, ×2, 18.07, +57.2, left the framework
Rb Rb Ag Ag K K, ×2, 18.59, +65.9, left the framework
Rb Ag K Rb K Ag, ×2, 19.00, +58.1
K K Rb Ag Rb Ag, ×2, 18.22, +60.6
Ag Rb K Rb Ag K, ×2, 18.42, +54.0, left the framework
Rb Ag K K Rb Ag, ×2, 18.30, +55.6
Ag K K Rb Rb Ag, ×2, 18.14, +13.4
K Ag Rb Ag K Rb, ×2, 18.38, +63.8, left the framework
Rb Ag K Ag Rb K, ×2, 18.70, +79.3, left the framework
Rb K Rb K Ag Ag, ×2, 18.91, +61.1
K Ag Ag Rb K Rb, ×2, 18.59, +81.6, left the framework
Ag K Ag Rb K Rb, ×2, 18.13, +43.6, left the framework
Rb K Ag K Rb Ag, ×2, 18.16, +52.8, left the framework
Ag K Ag K Rb Rb, ×2, 17.82, +43.6, left the framework
K Rb Ag Ag Rb K, P-1, ×1, 18.85, +84.4, left the framework
K Ag K Rb Rb Ag, ×2, 18.79, +60.9
Ag K Rb Ag K Rb, ×2, 18.78, +49.9, left the framework
Rb Ag K Rb Ag K, ×2, 18.40, +79.6, left the framework
Ag Rb K K Rb Ag, P-1, ×1, 18.28, +15.0
Ag K Ag Rb Rb K, ×2, 17.95, +45.2, left the framework
K Ag Rb Rb Ag K, P-1, ×1, 18.48, +80.6, left the framework
Rb Ag K K Ag Rb, P-1, ×1, 18.67, +66.5, left the framework
Ag K Rb Ag Rb K, ×2, 18.14, +59.3, left the framework
K Rb K Rb Ag Ag, ×2, 18.58, +59.2
Rb Ag Rb K K Ag, ×2, 18.21, +55.0
K Ag Rb Ag Rb K, ×2, 18.45, +79.2, left the framework
K Rb K Ag Rb Ag, ×2, 18.43, +62.0
K Ag Ag Rb Rb K, ×2, 18.21, +84.8, left the framework
Rb Ag K Ag K Rb, ×2, 18.73, +66.7, left the framework
Rb Rb K Ag Ag K, ×2, 19.10, +71.4, left the framework
Ag K Rb Rb Ag K, ×2, 18.55, +56.8, left the framework

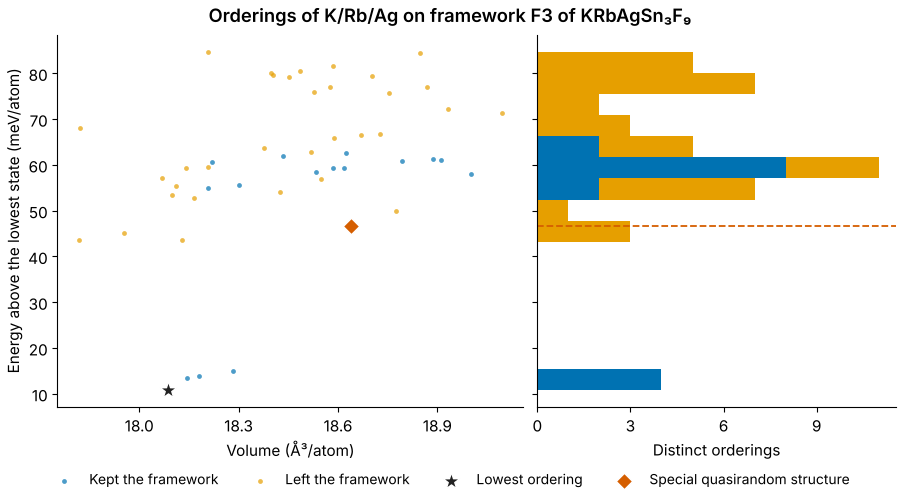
The 48 distinct orderings of K/Rb/Ag in the 30-atom cell of framework F3 lie from +10.8 to +84.8 meV/atom once relaxed. The special quasirandom structure lies at +46.6. The mean over all arrangements is +60.5. In 32 the atoms left the framework.
